# Growing a film: the amorphous limit and substrates: K2NaCa6Ta6Tl2CuO24, polymorph S98

The nominal charges in K2NaCa6Ta6Tl2CuO24 are K +1, Na +1, Ca +2, Ta +5, Tl +1, Cu +1 and O -2.

Five copies of S1, of 126 atoms each, were melted in the learned potential at 3200 K, which is superheated and no melting point, and held there for 8 ps. Each liquid was relaxed as it stood, and also cooled from 2400 to 640 K at 55 K/ps and then relaxed.

To melt it, the crystal was expanded and heated in steps. The slowest element's mean square displacement in each step, as the median of the five, and then in each held liquid over its second half:
```
1200 K  0.16 Å²
1600 K  0.33 Å²
2000 K  1.35 Å²
2500 K  4.26 Å²
3200 K  8.62 Å²
in the liquids: 12.8 15.5 10.8 9.9 7.2 Å²
```

Energies in meV/atom at 0 K. Strongest Bragg peak (S1 has 0.88; above 0.5 not counted as a glass). Share of the nominal anions bonded to another one.
```
melt  quench   E - E(S1)  V/V(S1)  Bragg peak  paired anions
   1  at once     +154.9     1.10        0.11           0.00
   2  at once     +141.4     1.02        0.13           0.00
   3  at once     +151.1     1.00        0.12           0.00
   4  at once     +157.2     1.03        0.13           0.00
   5  at once     +151.8     1.00        0.12           0.00
   1  cooled       +98.0     0.98        0.19           0.00
   2  cooled      +114.5     1.02        0.11           0.00
   3  cooled      +108.1     1.00        0.15           0.00
   4  cooled      +104.4     1.01        0.14           0.00
   5  cooled      +100.7     0.95        0.18           0.00
at once: 5 glasses, lowest +141.4, mean +151.3, standard deviation 6.0
cooled: 5 glasses, lowest +98.0, mean +105.1, standard deviation 6.5
```

The samples are small and were cooled in picoseconds, so a real amorphous film would lie lower, and the limit is an upper bound. The standard deviation is between melts, and leaves out the error of the potential. Only lattices were compared, with nothing calculated of the interface or of reactions at it. Matches in large cells often arise by chance.

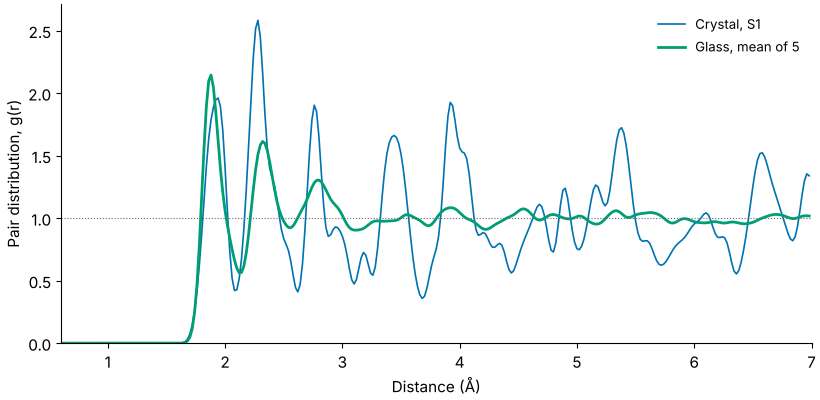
The pair distribution of all atoms in S1 and in the cooled glasses, broadened by 0.05 Å.

Each close polymorph's matches follow. Planes are indexed in the conventional cell on the first line, and a positive strain stretches the film.

```
S98: P1, a b c 6.717 9.801 9.849, angles 119.5 90.5 90.0, from DFT
substrate  face        film plane  cells, film:substrate  area (Å²)  film's strains (%)
SrTiO3     (1 1 0)     (0 0 1)                       1:3       64.4  +0.48 -2.60
KTaO3      (1 1 0)     (0 0 1)                       1:3       67.3  +2.67 -0.48
MgAl2O4    (1 1 1)     (1 0 0)                       1:3       84.5  +0.84 -0.24
ZnO        (0 0 0 1)   (1 0 0)                       1:9       81.4  -1.04 -2.10
Au         (1 1 1)     (1 0 0)                      1:12       87.5  +2.61 +1.51
Pt         (1 1 1)     (1 0 0)                      1:12       80.2  -1.75 -2.81
substrates that match: 7 of 29, the first 6 shown
```

```
S2: Cm, a b c 11.009 16.240 8.139, angles 90.0 114.0 90.0, from DFT
substrate  face        film plane  cells, film:substrate  area (Å²)  film's strains (%)
SiC        (0 0 0 1)   (0 1 0)                      1:10       81.8  +0.83 -0.81
AlN        (0 0 0 1)   (0 1 0)                      1:10       83.3  +1.73 +0.07
KTaO3      (1 1 0)     (0 0 1)                       1:4       89.7  +2.30 -1.92
GaAs       (1 1 0)     (0 0 1)                       1:4       90.3  +2.63 -1.60
Ge         (1 1 0)     (0 0 1)                       1:4       90.4  +2.71 -1.52
substrates that match: 5 of 29
```

```
F1: Cm, a b c 11.018 16.248 8.133, angles 90.0 114.1 90.0, from DFT, at this ordering's positions with shared sites taken as one
substrate  face        film plane  cells, film:substrate  area (Å²)  film's strains (%)
SiC        (0 0 0 1)   (0 1 0)                      1:10       81.8  +0.78 -0.77
AlN        (0 0 0 1)   (0 1 0)                      1:10       83.3  +1.69 +0.11
KTaO3      (1 1 0)     (0 0 1)                       1:4       89.7  +2.22 -1.97
GaAs       (1 1 0)     (0 0 1)                       1:4       90.3  +2.55 -1.65
Ge         (1 1 0)     (0 0 1)                       1:4       90.4  +2.64 -1.57
substrates that match: 5 of 29
```

```
F2: Cm, a b c 12.774 16.307 6.716, angles 90.0 107.4 90.0, from DFT, at this ordering's positions with shared sites taken as one
substrate  face        film plane  cells, film:substrate  area (Å²)  film's strains (%)
Cu         (1 1 1)     (1 1 0)                      1:12       65.9  -0.82 -2.85
MgO        (0 0 1)     (0 1 0)                       1:9       78.9  -0.89 -2.80
substrates that match: 2 of 29
```

```
S5: P1, a b c 8.139 8.524 10.699, angles 74.6 70.0 76.6, from DFT
substrate  face        film plane  cells, film:substrate  area (Å²)  film's strains (%)
SiC        (0 0 0 1)   (0 1 0)                      1:10       81.8  +0.86 -0.85
AlN        (0 0 0 1)   (0 1 0)                      1:10       83.3  +1.76 +0.03
Au         (1 1 1)     (1 0 0)                      1:12       87.5  +2.11 -2.55
CaF2       (0 0 1)     (1 0 0)                       1:6       87.9  +2.80 -2.74
substrates that match: 4 of 29
```

```
F3: Cm, a b c 12.781 16.274 6.710, angles 90.0 107.6 90.0, from DFT, at this ordering's positions with shared sites taken as one
substrate  face        film plane  cells, film:substrate  area (Å²)  film's strains (%)
Cu         (1 1 1)     (1 1 0)                      1:12       65.9  -0.73 -2.70
MgO        (0 0 1)     (0 1 0)                       1:9       78.9  -1.00 -2.54
Au         (1 1 1)     (0 0 1)                      1:14      102.1  +1.13 -2.97
substrates that match: 3 of 29
```

```
S26: Cm, a b c 10.999 16.298 8.136, angles 90.0 114.0 90.0, from DFT
substrate  face        film plane  cells, film:substrate  area (Å²)  film's strains (%)
SiC        (0 0 0 1)   (0 1 0)                      1:10       81.8  +0.92 -0.79
AlN        (0 0 0 1)   (0 1 0)                      1:10       83.3  +1.82 +0.09
KTaO3      (1 1 0)     (0 0 1)                       1:4       89.7  +2.40 -2.27
GaAs       (1 1 0)     (0 0 1)                       1:4       90.3  +2.73 -1.95
Ge         (1 1 0)     (0 0 1)                       1:4       90.4  +2.81 -1.87
substrates that match: 5 of 29
```

```
S19: P1, a b c 8.144 9.058 10.407, angles 111.4 103.5 103.3, from DFT
substrate  face        film plane  cells, film:substrate  area (Å²)  film's strains (%)
SiC        (0 0 0 1)   (0 1 -1)                     1:10       81.8  +0.65 -0.69
AlN        (0 0 0 1)   (0 1 -1)                     1:10       83.3  +1.55 +0.20
Al2O3      (0 1 -1 2)  (1 -1 0)                      1:4       97.2  +1.74 -1.65
Ge         (1 1 1)     (1 -1 0)                      1:7       96.9  +1.65 -1.89
GaAs       (1 1 1)     (1 -1 0)                      1:7       96.7  +1.56 -1.97
MgO        (1 1 1)     (1 -1 0)                     1:13       98.7  +2.57 -1.00
substrates that match: 8 of 29, the first 6 shown
```

```
S18: P1, a b c 8.115 8.545 10.735, angles 71.0 70.0 78.0, from DFT
substrate  face        film plane  cells, film:substrate  area (Å²)  film's strains (%)
SiC        (0 0 0 1)   (0 1 0)                      1:10       81.8  +1.02 -1.02
CaF2       (0 0 1)     (1 0 0)                       1:6       87.9  +1.36 +0.01
Si         (0 0 1)     (1 0 0)                       1:6       88.6  +1.77 +0.41
GaP        (0 0 1)     (1 0 0)                       1:6       88.8  +1.85 +0.50
AlN        (0 0 0 1)   (0 1 0)                      1:10       83.3  +1.92 -0.14
substrates that match: 5 of 29
```

Those substrates' conventional cells, in Å, as relaxed in r²SCAN+rVV10:
```
SrTiO3   Pm-3m     3.897 3.897 3.897
KTaO3    Pm-3m     3.982 3.982 3.982
MgAl2O4  Fd-3m     8.064 8.064 8.064
ZnO      P6_3mc    3.231 3.231 5.201
Au       Fm-3m     4.103 4.103 4.103
Pt       Fm-3m     3.929 3.929 3.929
SiC      P6_3mc    3.074 3.074 10.063
AlN      P6_3mc    3.101 3.101 4.969
GaAs     F-43m     5.649 5.649 5.649
Ge       Fd-3m     5.654 5.654 5.654
Cu       Fm-3m     3.561 3.561 3.561
MgO      Fm-3m     4.187 4.187 4.187
CaF2     Fm-3m     5.413 5.413 5.413
Al2O3    R-3c      4.750 4.750 12.962
Si       Fd-3m     5.434 5.434 5.434
GaP      F-43m     5.439 5.439 5.439
```
